# Phonon polaritons: SrEuCdSe3O9, polymorph F1

The nominal charges in SrEuCdSe3O9 are Sr +2, Eu +2, Cd +2, Se +4 and O -2.

## Ordering F1-1 (P1)

It stands for 74% of the polymorph at 300 K. Its modes are its own, so what follows isn't averaged with other orderings.

The modes are from r²SCAN+rVV10 with a Hubbard U of 8.93 eV on Eu, and the response to a field from HSE06, in our DFT code. The log of the vibrations tells of the spins and the U.

Light and a polar vibration of the same frequency mix into a phonon polariton. Its wave vector is k = 2πν√ε(ν), where ε(ν) is ε∞ plus each mode's S/(ν₀² − ν²). The strengths S follow from the Born charges and the modes, and are printed in the log of the infrared spectrum.

With ε∞ of 3.300, 3.400 and 3.465 along x, y and z, and without damping, these give the following. A dash marks a negative permittivity, at which no wave travels. Only the diagonal is used, which is approximate in a crystal of this low symmetry.

| cm⁻¹ | ε xx | ε yy | ε zz | k/2π along x, y, z's fields (cm⁻¹) |
| --- | --- | --- | --- | --- |
| 15.4 | 8.86 | 8.36 | 10.06 | 46 45 49 |
| 30.4 | 9.11 | 8.52 | 10.35 | 92 89 98 |
| 45.4 | 9.64 | 8.86 | 10.97 | 141 135 150 |
| 60.4 | 9.80 | 9.41 | 13.57 | 189 185 223 |
| 75.4 | 9.78 | 9.07 | 11.75 | 236 227 258 |
| 90.4 | 15.66 | 11.41 | 23.41 | 358 305 437 |
| 105.4 | 37.26 | 13.67 | 49.66 | 643 390 743 |
| 120.4 | -2.12 | 7.03 | -8.86 | – 319 – |
| 135.4 | 0.36 | 2.53 | 17.98 | 82 216 574 |
| 150.4 | 0.69 | -6.28 | 9.20 | 125 – 456 |
| 165.4 | -9.18 | -118.50 | 3.81 | – – 323 |
| 180.4 | -3.13 | 10.94 | 1.27 | – 597 203 |
| 195.4 | 4.78 | 6.56 | 4.84 | 427 501 430 |
| 210.4 | 17.33 | 23.14 | 6.63 | 876 1012 542 |
| 225.4 | 2.78 | 2.40 | 3.63 | 375 349 430 |
| 240.4 | 1.06 | 6.55 | 1.15 | 247 615 258 |
| 255.4 | 0.54 | 1.39 | 3.70 | 188 301 491 |
| 270.4 | 2.27 | 4.26 | 4.23 | 407 558 556 |
| 285.4 | 2.82 | -0.98 | 1.43 | 479 – 341 |
| 300.4 | 3.51 | 2.33 | 3.53 | 563 458 565 |
| 315.4 | 4.08 | 3.54 | 4.42 | 637 594 663 |
| 330.4 | 5.01 | 4.67 | 5.54 | 740 714 778 |
| 345.4 | 3.48 | 5.24 | 5.76 | 645 790 829 |
| 360.4 | 10.59 | 28.09 | 7.89 | 1173 1910 1012 |
| 375.4 | 4.05 | 2.03 | 2.08 | 755 535 541 |
| 390.4 | 5.30 | 4.54 | 4.72 | 898 832 848 |
| 405.4 | 5.36 | 5.27 | 8.63 | 938 931 1191 |
| 420.4 | 20.13 | 13.92 | 28.61 | 1886 1568 2249 |
| 435.4 | 7.66 | -6.80 | 0.02 | 1205 – 63 |
| 450.4 | -5.40 | -3.45 | -1.12 | – – – |
| 465.4 | 1.32 | 1.87 | 1.49 | 534 637 569 |
| 480.4 | 2.09 | 2.30 | 3.22 | 695 729 861 |
| 495.4 | 2.77 | 2.89 | 3.66 | 825 842 948 |
| 510.4 | 3.21 | 3.28 | 3.99 | 914 925 1019 |
| 525.4 | 3.55 | 3.60 | 4.27 | 990 997 1085 |
| 540.4 | 3.86 | 3.89 | 4.54 | 1061 1067 1151 |
| 555.4 | 4.16 | 4.18 | 4.81 | 1133 1136 1218 |
| 570.4 | 4.49 | 4.49 | 5.11 | 1209 1208 1290 |
| 585.4 | 4.88 | 4.83 | 5.46 | 1293 1287 1368 |
| 600.4 | 5.38 | 5.25 | 5.89 | 1392 1376 1457 |
| 615.4 | 6.09 | 5.81 | 6.46 | 1519 1484 1564 |
| 630.4 | 7.30 | 6.66 | 7.32 | 1703 1626 1705 |
| 645.4 | 10.25 | 8.21 | 9.04 | 2066 1850 1941 |
| 660.4 | -5.15 | 10.19 | 2.69 | – 2108 1083 |
| 675.4 | -0.75 | -13.83 | 11.60 | – – 2301 |
| 690.4 | -7.01 | 1.75 | 3.92 | – 913 1367 |
| 705.4 | -1.30 | -1.04 | 12.81 | – – 2524 |
| 720.4 | 6.88 | 8.77 | 89.02 | 1890 2133 6797 |
| 735.4 | -1.69 | -21.26 | -7.64 | – – – |
| 750.4 | -0.47 | -3.53 | -7.69 | – – – |
| 765.4 | 1.00 | -0.42 | -2.66 | 764 – – |
| 780.4 | 1.77 | 0.55 | -0.65 | 1038 581 – |
| 795.4 | 2.65 | 1.69 | 0.32 | 1296 1034 451 |
| 810.4 | 6.48 | 3.38 | 0.26 | 2063 1489 410 |
| 825.4 | -6.61 | -3.92 | -3.78 | – – – |
| 840.4 | 1.08 | 0.93 | 0.32 | 874 809 479 |
| 855.4 | 0.92 | 0.83 | 0.77 | 819 777 752 |
| 870.4 | 1.40 | 1.30 | 1.13 | 1029 991 925 |
| 885.4 | 1.66 | 1.57 | 1.38 | 1142 1109 1041 |
| 900.4 | 1.85 | 1.76 | 1.58 | 1224 1195 1132 |
| 915.4 | 1.99 | 1.91 | 1.74 | 1290 1266 1208 |
| 930.4 | 2.10 | 2.03 | 1.88 | 1347 1327 1275 |
| 945.4 | 2.19 | 2.14 | 1.99 | 1398 1382 1335 |
| 960.4 | 2.27 | 2.22 | 2.09 | 1446 1432 1390 |
| 975.4 | 2.33 | 2.30 | 2.18 | 1490 1479 1441 |
| 990.4 | 2.39 | 2.37 | 2.26 | 1532 1523 1489 |
| 1005.4 | 2.44 | 2.42 | 2.33 | 1572 1565 1534 |
| 1020.4 | 2.49 | 2.48 | 2.39 | 1610 1606 1578 |
| 1035.4 | 2.53 | 2.52 | 2.45 | 1648 1645 1620 |
| 1050.4 | 2.57 | 2.57 | 2.50 | 1684 1683 1660 |
| 1065.4 | 2.60 | 2.61 | 2.55 | 1719 1720 1700 |

Where some of the whole tensor's principal values are negative and others positive the crystal is hyperbolic, and guides light on cones. These are the ranges over which the number of negative values stays the same, leaving out those narrower than 3 cm⁻¹:

| From (cm⁻¹) | To (cm⁻¹) | Signs |
| --- | --- | --- |
| 120 | 129 | one principal value negative |
| 137 | 141 | one principal value negative |
| 151 | 155 | one principal value negative |
| 188 | 193 | one principal value negative |
| 234 | 242 | one principal value negative |
| 246 | 253 | one principal value negative |
| 253 | 260 | one principal value negative |
| 264 | 267 | one principal value negative |
| 277 | 281 | one principal value negative |
| 283 | 290 | one principal value negative |
| 362 | 366 | one principal value negative |
| 368 | 377 | one principal value negative |
| 411 | 414 | one principal value negative |
| 425 | 430 | one principal value negative |
| 431 | 439 | one principal value negative |
| 444 | 449 | one principal value negative |
| 449 | 454 | two negative |
| 454 | 464 | one principal value negative |
| 465 | 469 | one principal value negative |
| 658 | 663 | one principal value negative |
| 673 | 677 | one principal value negative |
| 682 | 689 | two negative |
| 689 | 697 | one principal value negative |
| 701 | 706 | two negative |
| 706 | 710 | one principal value negative |
| 710 | 718 | one principal value negative |
| 718 | 722 | one principal value negative |
| 726 | 731 | two negative |
| 741 | 745 | two negative |
| 746 | 757 | two negative |
| 757 | 766 | one principal value negative |
| 768 | 786 | one principal value negative |
| 786 | 801 | one principal value negative |
| 803 | 813 | one principal value negative |
| 823 | 827 | two negative |
| 838 | 841 | one principal value negative |
| 843 | 853 | one principal value negative |

A flat face binds a surface polariton near where ε rises through −1, and a small sphere resonates where it rises through −2. Taking each axis as if it were isotropic, and leaving out crossings that lie within 1 cm⁻¹ of a mode with strength along that axis:

| Axis | ε = −1 (cm⁻¹) | ε = −2 (cm⁻¹) |
| --- | --- | --- |
| x | 124, 133, 222, 238, 342, 432, 455, 661, 675, 706, 716, 729, 736, 748, 815, 818, 834, 844 | 124, 133, 222, 237, 342, 432, 448, 453, 661, 675, 696, 704, 715, 728, 735, 747, 815, 818, 828 |
| y | 204, 214, 218, 249, 255, 266, 285, 365, 370, 452, 676, 688, 705, 716, 738, 762, 819, 835, 844 | 204, 218, 248, 254, 266, 284, 365, 370, 451, 676, 687, 705, 716, 738, 756, 819, 834 |
| z | 115, 125, 147, 189, 218, 238, 265, 280, 357, 371, 428, 450, 660, 687, 732, 736, 778, 790 | 115, 124, 147, 179, 200, 218, 237, 265, 279, 356, 370, 427, 433, 450, 659, 686, 732, 736, 771, 788, 804 |

With a break of under 0.5 cm⁻¹ taken as none, the widest band in which ε is under −1 is 682.2–696.7 cm⁻¹ along x, 738.8–762.4 cm⁻¹ along y and 738.8–778.4 cm⁻¹ along z. Such a band can end within 1 cm⁻¹ of a mode, and so at a crossing that the table leaves out.

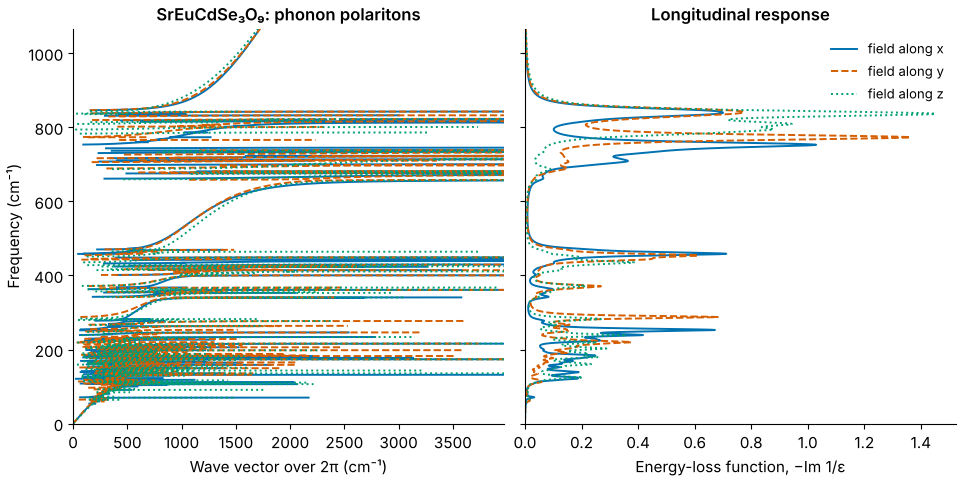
Left: the dispersion of light in ordering F1-1 (P1), without damping, for a field along each Cartesian axis. No wave travels where a curve is missing. Right: the energy-loss function with the assumed widths, which peaks at the longitudinal frequencies.

The widest ranges over which it is hyperbolic without a break, on a grid with steps of 0.18 cm⁻¹, are 680–723, 746–786 and 803–841 cm⁻¹.

## Ordering F1-107 (P1)

It stands for 17% of the polymorph at 300 K. Its modes are its own, so what follows isn't averaged with other orderings.

The modes are from r²SCAN+rVV10 with a Hubbard U of 8.93 eV on Eu, and the response to a field from HSE06, in our DFT code. The log of the vibrations tells of the spins and the U.

Light and a polar vibration of the same frequency mix into a phonon polariton. Its wave vector is k = 2πν√ε(ν), where ε(ν) is ε∞ plus each mode's S/(ν₀² − ν²). The strengths S follow from the Born charges and the modes, and are printed in the log of the infrared spectrum.

With ε∞ of 3.297, 3.408 and 3.471 along x, y and z, and without damping, these give the following. A dash marks a negative permittivity, at which no wave travels. Only the diagonal is used, which is approximate in a crystal of this low symmetry.

| cm⁻¹ | ε xx | ε yy | ε zz | k/2π along x, y, z's fields (cm⁻¹) |
| --- | --- | --- | --- | --- |
| 15.4 | 8.94 | 8.56 | 10.39 | 46 45 50 |
| 30.4 | 9.19 | 8.77 | 10.78 | 92 90 100 |
| 45.4 | 9.73 | 9.37 | 11.81 | 142 139 156 |
| 60.4 | 5.86 | -89.57 | 3.52 | 146 – 113 |
| 75.4 | 12.70 | 8.97 | 11.94 | 269 226 261 |
| 90.4 | 16.02 | 10.62 | 15.82 | 362 295 360 |
| 105.4 | -179.81 | -32.14 | -314.26 | – – – |
| 120.4 | -2.05 | 7.72 | -3.78 | – 334 – |
| 135.4 | 31.93 | 16.78 | 4.11 | 765 555 275 |
| 150.4 | 41.10 | 17.88 | 45.57 | 964 636 1015 |
| 165.4 | 1.48 | 3.52 | -0.45 | 202 310 – |
| 180.4 | 2.75 | 9.10 | 4.08 | 299 544 365 |
| 195.4 | 10.01 | 0.52 | -2.55 | 618 141 – |
| 210.4 | 7.59 | 3.71 | 1.42 | 580 405 251 |
| 225.4 | -1.03 | 5.39 | 2.40 | – 523 349 |
| 240.4 | 6.21 | 8.24 | 2.77 | 599 690 400 |
| 255.4 | 0.84 | 3.52 | 1.50 | 234 479 313 |
| 270.4 | 1.97 | 0.40 | 2.85 | 380 170 457 |
| 285.4 | 2.75 | -2.88 | 1.71 | 474 – 373 |
| 300.4 | 3.56 | 2.23 | 3.58 | 567 448 568 |
| 315.4 | 4.14 | 3.47 | 4.41 | 642 587 663 |
| 330.4 | 5.12 | 4.60 | 5.45 | 748 708 771 |
| 345.4 | 2.88 | 6.20 | 5.26 | 586 860 792 |
| 360.4 | 4.45 | 7.02 | 4.44 | 761 955 759 |
| 375.4 | 4.00 | 1.17 | 1.43 | 751 406 448 |
| 390.4 | 5.38 | 4.28 | 4.27 | 906 808 807 |
| 405.4 | 6.77 | 5.99 | 6.94 | 1055 993 1068 |
| 420.4 | 18.48 | 30.32 | 16.56 | 1807 2315 1711 |
| 435.4 | -8.01 | -5.49 | 0.84 | – – 399 |
| 450.4 | -11.63 | -3.96 | -2.39 | – – – |
| 465.4 | 0.66 | 1.02 | 1.15 | 379 470 498 |
| 480.4 | 2.02 | 2.30 | 3.27 | 682 728 869 |
| 495.4 | 2.67 | 2.91 | 3.72 | 809 846 955 |
| 510.4 | 3.09 | 3.33 | 4.04 | 898 931 1026 |
| 525.4 | 3.43 | 3.66 | 4.33 | 973 1006 1093 |
| 540.4 | 3.72 | 3.97 | 4.60 | 1043 1077 1159 |
| 555.4 | 4.01 | 4.27 | 4.88 | 1112 1148 1227 |
| 570.4 | 4.31 | 4.60 | 5.18 | 1185 1224 1299 |
| 585.4 | 4.66 | 4.98 | 5.54 | 1263 1306 1378 |
| 600.4 | 5.08 | 5.45 | 5.97 | 1354 1402 1468 |
| 615.4 | 5.66 | 6.11 | 6.55 | 1465 1521 1575 |
| 630.4 | 6.56 | 7.14 | 7.38 | 1614 1685 1712 |
| 645.4 | 8.24 | 9.27 | 8.77 | 1852 1965 1912 |
| 660.4 | 14.01 | 23.05 | 12.54 | 2472 3170 2339 |
| 675.4 | -0.44 | 60.92 | 10.97 | – 5272 2237 |
| 690.4 | -17.31 | -63.25 | -17.68 | – – – |
| 705.4 | 1.87 | 4.48 | 11.77 | 966 1493 2420 |
| 720.4 | -40.67 | -23.54 | -300.20 | – – – |
| 735.4 | -0.64 | -1.41 | 9.18 | – – 2228 |
| 750.4 | 2.76 | -0.56 | -5.97 | 1248 – – |
| 765.4 | 0.83 | -0.34 | -2.85 | 699 – – |
| 780.4 | 1.63 | 0.89 | -1.11 | 996 736 – |
| 795.4 | 2.31 | 2.09 | 0.18 | 1208 1149 333 |
| 810.4 | 2.48 | 3.84 | 0.90 | 1276 1589 767 |
| 825.4 | 2.06 | -1.71 | 0.88 | 1185 – 775 |
| 840.4 | -0.16 | -0.01 | -0.27 | – – – |
| 855.4 | 0.95 | 0.96 | 0.65 | 832 838 692 |
| 870.4 | 1.40 | 1.36 | 1.07 | 1028 1013 902 |
| 885.4 | 1.66 | 1.61 | 1.35 | 1141 1122 1029 |
| 900.4 | 1.84 | 1.79 | 1.56 | 1222 1205 1125 |
| 915.4 | 1.98 | 1.93 | 1.73 | 1289 1273 1204 |
| 930.4 | 2.09 | 2.05 | 1.87 | 1346 1333 1272 |
| 945.4 | 2.19 | 2.15 | 1.99 | 1398 1387 1333 |
| 960.4 | 2.26 | 2.24 | 2.09 | 1445 1436 1388 |
| 975.4 | 2.33 | 2.31 | 2.18 | 1489 1483 1440 |
| 990.4 | 2.39 | 2.38 | 2.26 | 1531 1527 1488 |
| 1005.4 | 2.44 | 2.43 | 2.33 | 1571 1569 1534 |
| 1020.4 | 2.49 | 2.49 | 2.39 | 1610 1609 1578 |
| 1035.4 | 2.53 | 2.53 | 2.45 | 1648 1648 1620 |
| 1050.4 | 2.57 | 2.58 | 2.50 | 1684 1686 1661 |

Where some of the whole tensor's principal values are negative and others positive the crystal is hyperbolic, and guides light on cones. These are the ranges over which the number of negative values stays the same, leaving out those narrower than 3 cm⁻¹:

| From (cm⁻¹) | To (cm⁻¹) | Signs |
| --- | --- | --- |
| 114 | 118 | one principal value negative |
| 126 | 130 | one principal value negative |
| 139 | 144 | one principal value negative |
| 154 | 157 | one principal value negative |
| 157 | 161 | one principal value negative |
| 188 | 191 | one principal value negative |
| 207 | 210 | one principal value negative |
| 210 | 215 | one principal value negative |
| 220 | 226 | one principal value negative |
| 243 | 250 | one principal value negative |
| 250 | 255 | one principal value negative |
| 255 | 260 | one principal value negative |
| 276 | 282 | one principal value negative |
| 285 | 290 | one principal value negative |
| 370 | 378 | one principal value negative |
| 423 | 426 | one principal value negative |
| 442 | 446 | one principal value negative |
| 449 | 455 | two negative |
| 456 | 464 | one principal value negative |
| 465 | 468 | one principal value negative |
| 664 | 667 | one principal value negative |
| 672 | 675 | one principal value negative |
| 676 | 681 | one principal value negative |
| 683 | 690 | one principal value negative |
| 690 | 698 | two negative |
| 699 | 702 | two negative |
| 703 | 710 | one principal value negative |
| 720 | 727 | two negative |
| 728 | 731 | two negative |
| 739 | 742 | two negative |
| 743 | 748 | two negative |
| 757 | 762 | one principal value negative |
| 763 | 769 | one principal value negative |
| 770 | 775 | one principal value negative |
| 775 | 785 | one principal value negative |
| 787 | 793 | one principal value negative |
| 793 | 798 | one principal value negative |
| 799 | 802 | one principal value negative |
| 803 | 808 | one principal value negative |
| 813 | 817 | one principal value negative |
| 830 | 833 | two negative |
| 840 | 845 | one principal value negative |
| 845 | 852 | one principal value negative |

A flat face binds a surface polariton near where ε rises through −1, and a small sphere resonates where it rises through −2. Taking each axis as if it were isotropic, and leaving out crossings that lie within 1 cm⁻¹ of a mode with strength along that axis:

| Axis | ε = −1 (cm⁻¹) | ε = −2 (cm⁻¹) |
| --- | --- | --- |
| x | 116, 121, 144, 153, 156, 201, 237, 248, 344, 424, 433, 437, 444, 448, 457, 700, 719, 726, 732, 742, 757 | 116, 120, 144, 153, 156, 224, 237, 247, 433, 437, 444, 448, 455, 719, 725, 731, 735, 740 |
| y | 146, 164, 208, 213, 220, 244, 266, 283, 287, 367, 373, 422, 437, 441, 453, 667, 680, 684, 697, 722, 750, 752, 761, 818, 826, 832 | 146, 164, 208, 213, 220, 244, 266, 286, 367, 372, 437, 451, 666, 680, 696, 722, 748, 758, 818, 825 |
| z | 116, 121, 134, 153, 165, 223, 238, 244, 278, 367, 372, 433, 451, 674, 687, 692, 718, 726, 731, 768, 781, 791, 800, 829, 833, 838 | 116, 121, 129, 153, 165, 196, 238, 244, 278, 367, 372, 433, 450, 674, 687, 692, 718, 726, 731, 761, 767, 777, 789, 832 |

With a break of under 0.5 cm⁻¹ taken as none, the widest band in which ε is under −1 is 689.9–700.1 cm⁻¹ along x, 738.5–750.0 cm⁻¹ along y and 738.5–754.4 cm⁻¹ along z. Such a band can end within 1 cm⁻¹ of a mode, and so at a crossing that the table leaves out. Along z, 754 cm⁻¹ is only a weak mode's break; past breaks under 2 cm⁻¹ that band ends at 781 cm⁻¹.

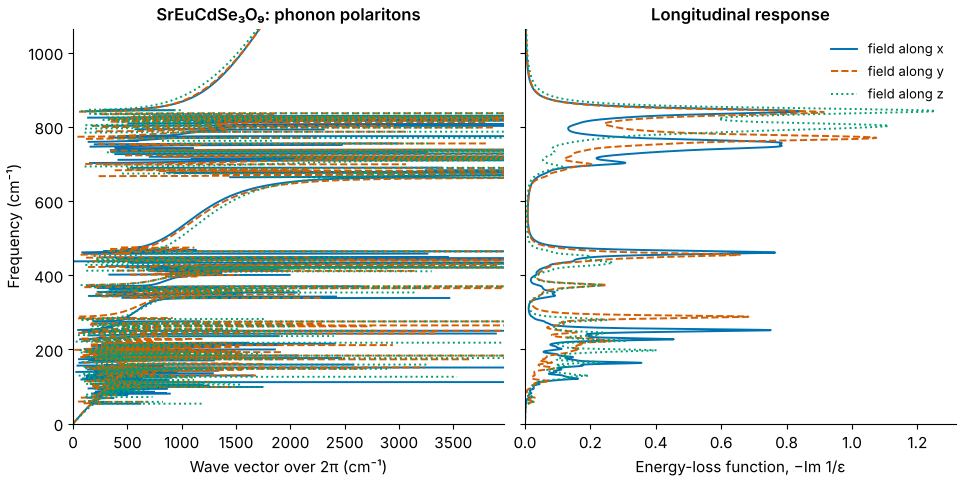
Left: the dispersion of light in ordering F1-107 (P1), without damping, for a field along each Cartesian axis. No wave travels where a curve is missing. Right: the energy-loss function with the assumed widths, which peaks at the longitudinal frequencies.

The widest ranges over which it is hyperbolic without a break, on a grid with steps of 0.18 cm⁻¹, are 717–769, 676–712 and 442–468 cm⁻¹.
